# Infrared spectrum and reflectivity: Ca3Cr2Ga2O3F18, polymorph F1

The nominal charges in Ca3Cr2Ga2O3F18 are Ca +2, Cr +6, Ga +3, O -2 and F -1.

Polymorph F1 of Ca3Cr2Ga2O3F18 has several orderings, and each that is calculated stands for those nearest to it. At 300 K, ordering F1-1 (P1) stands for 85% of the polymorph. Orderings that stand for the other 15% weren't taken further.

## The lines

A vibration absorbs infrared light if it moves charge. Its dipole p is the sum over the atoms of the Born charge times the mass-weighted eigenvector over the root of the mass. The modes are from r²SCAN+rVV10 with a Hubbard U of 4.25 eV on Cr and the Born charges from HSE06, both in our DFT code. A line's strength, averaged over directions, is 974.88 |p|² in km/mol of cells, with p in e/√amu. For the strongest, at 572 cm⁻¹ (A), that is 974.88 × 0.42651 = 415.8 km/mol, and the cell holds one formula unit.

The log of the vibrations tells of the spins and the U.

| cm⁻¹ | µm | Symmetry | Strength (km/mol per formula unit) | Share of all (%) | Share along x, y, z (%) | Kinetic energy and motion |
| --- | --- | --- | --- | --- | --- | --- |
| 39.7 | 252.1 | A | 2.21 | 0.0 | 40 52 8 | O 67%, F 16% |
| 44.9 | 222.7 | A | 0.0568 | 0.0 | 1 70 29 | O 73% |
| 51.6 | 193.9 | A | 5.78 | 0.1 | 43 54 3 | O 58%, F 21% |
| 64.0 | 156.1 | A | 1.77 | 0.0 | 80 18 2 | F 38%, O 23%, Cr 17% |
| 75.2 | 132.9 | A | 0.106 | 0.0 | 55 45 0 | O 88%; shifts O₂ groups |
| 83.6 | 119.6 | A | 4.50 | 0.1 | 35 64 1 | F 46%, O 21% |
| 89.3 | 112.0 | A | 1.44 | 0.0 | 84 12 4 | O 62%, F 30% |
| 93.4 | 107.0 | A | 35.8 | 0.5 | 29 56 16 | F 38%, Ca 36% |
| 98.7 | 101.3 | A | 11.3 | 0.2 | 28 64 8 | F 62% |
| 102.4 | 97.7 | A | 5.16 | 0.1 | 11 28 61 | F 47%, O 20%, Cr 17% |
| 107.5 | 93.0 | A | 2.20 | 0.0 | 43 2 55 | F 59% |
| 110.3 | 90.6 | A | 12.9 | 0.2 | 31 54 15 | F 43%, O 28%, Ca 15% |
| 116.8 | 85.6 | A | 5.82 | 0.1 | 2 75 23 | O 42%, F 39% |
| 124.7 | 80.2 | A | 14.1 | 0.2 | 36 6 57 | F 62% |
| 130.9 | 76.4 | A | 32.6 | 0.5 | 50 8 42 | F 63%, Ca 20% |
| 136.6 | 73.2 | A | 15.2 | 0.2 | 45 26 29 | F 59%, Ga 18%, Ca 17% |
| 142.7 | 70.1 | A | 2.13 | 0.0 | 0 86 13 | F 61%, Ga 19% |
| 144.6 | 69.2 | A | 9.87 | 0.1 | 1 55 44 | F 63%, Ca 21% |
| 151.9 | 65.8 | A | 13.9 | 0.2 | 76 13 10 | F 51%, O 22%, Ca 19% |
| 156.7 | 63.8 | A | 42.2 | 0.6 | 18 10 73 | F 51%, Ca 32% |
| 158.1 | 63.2 | A | 13.2 | 0.2 | 10 43 47 | F 67% |
| 162.3 | 61.6 | A | 3.04 | 0.0 | 0 21 79 | F 90% |
| 167.3 | 59.8 | A | 39.8 | 0.6 | 48 2 50 | F 74% |
| 173.8 | 57.5 | A | 24.6 | 0.4 | 19 0 81 | F 76% |
| 178.5 | 56.0 | A | 6.78 | 0.1 | 98 0 2 | F 64%, Ga 17%, Ca 16% |
| 185.6 | 53.9 | A | 100 | 1.5 | 5 38 56 | F 79% |
| 188.9 | 52.9 | A | 56.0 | 0.8 | 1 67 31 | F 79% |
| 192.5 | 51.9 | A | 32.0 | 0.5 | 2 98 1 | F 82% |
| 198.1 | 50.5 | A | 23.7 | 0.3 | 57 34 9 | F 74%, Ca 15% |
| 206.9 | 48.3 | A | 114 | 1.7 | 41 20 39 | F 66%, Ca 27% |
| 209.0 | 47.8 | A | 61.2 | 0.9 | 1 99 0 | F 61%, Ca 23% |
| 214.7 | 46.6 | A | 17.8 | 0.3 | 92 3 4 | F 59%, Ca 27% |
| 222.1 | 45.0 | A | 119 | 1.8 | 91 0 8 | F 59%, Ca 28% |
| 228.6 | 43.7 | A | 55.7 | 0.8 | 38 54 8 | F 65%, Ca 17% |
| 234.3 | 42.7 | A | 49.8 | 0.7 | 72 25 3 | F 68% |
| 237.5 | 42.1 | A | 51.6 | 0.8 | 5 28 67 | F 69%, Ca 18% |
| 251.9 | 39.7 | A | 39.7 | 0.6 | 74 3 24 | F 73% |
| 255.6 | 39.1 | A | 8.36 | 0.1 | 15 12 72 | F 65%, O 20% |
| 270.6 | 37.0 | A | 124 | 1.8 | 0 72 28 | F 68%, Ca 15% |
| 271.2 | 36.9 | A | 105 | 1.5 | 6 53 41 | F 72%, Ca 16% |
| 275.8 | 36.3 | A | 91.5 | 1.4 | 10 90 0 | F 79% |
| 280.0 | 35.7 | A | 37.5 | 0.6 | 0 30 70 | F 71% |
| 288.8 | 34.6 | A | 207 | 3.1 | 67 12 21 | F 70%, Ca 22% |
| 298.9 | 33.5 | A | 48.3 | 0.7 | 87 3 10 | F 61%, Ca 23% |
| 302.5 | 33.1 | A | 36.3 | 0.5 | 7 81 12 | F 67%, O 16% |
| 307.7 | 32.5 | A | 118 | 1.7 | 33 29 38 | F 70%, Ca 16% |
| 312.6 | 32.0 | A | 79.5 | 1.2 | 8 46 46 | F 70% |
| 320.5 | 31.2 | A | 34.3 | 0.5 | 50 30 21 | F 73%, Ca 16% |
| 326.3 | 30.6 | A | 323 | 4.8 | 81 0 19 | F 66%, Ca 28% |
| 333.4 | 30.0 | A | 14.5 | 0.2 | 83 3 15 | F 70%, Ca 17% |
| 336.5 | 29.7 | A | 13.1 | 0.2 | 49 51 1 | F 77% |
| 346.1 | 28.9 | A | 71.2 | 1.1 | 84 2 14 | F 75% |
| 348.8 | 28.7 | A | 84.3 | 1.2 | 1 8 91 | F 82% |
| 353.9 | 28.3 | A | 208 | 3.1 | 17 26 57 | F 64%, Ca 24% |
| 360.7 | 27.7 | A | 40.1 | 0.6 | 1 28 71 | F 76% |
| 362.4 | 27.6 | A | 42.7 | 0.6 | 14 80 6 | F 83% |
| 369.3 | 27.1 | A | 55.9 | 0.8 | 0 6 94 | F 78% |
| 377.0 | 26.5 | A | 77.8 | 1.1 | 81 4 15 | F 78% |
| 381.2 | 26.2 | A | 8.73 | 0.1 | 72 14 14 | F 79% |
| 383.6 | 26.1 | A | 185 | 2.7 | 4 2 94 | F 79% |
| 387.7 | 25.8 | A | 39.6 | 0.6 | 63 4 34 | F 88% |
| 401.9 | 24.9 | A | 29.6 | 0.4 | 37 13 50 | F 74% |
| 425.1 | 23.5 | A | 113 | 1.7 | 34 29 37 | F 91% |
| 460.9 | 21.7 | A | 178 | 2.6 | 91 7 2 | F 85% |
| 466.5 | 21.4 | A | 183 | 2.7 | 59 18 23 | F 85% |
| 487.1 | 20.5 | A | 147 | 2.2 | 68 0 32 | F 84% |
| 487.5 | 20.5 | A | 318 | 4.7 | 0 100 0 | F 82% |
| 493.5 | 20.3 | A | 126 | 1.9 | 45 10 45 | F 81% |
| 504.6 | 19.8 | A | 174 | 2.6 | 83 9 8 | F 71%, Cr 27% |
| 519.6 | 19.2 | A | 244 | 3.6 | 29 51 20 | F 81% |
| 546.3 | 18.3 | A | 387 | 5.7 | 0 49 51 | F 75% |
| 558.1 | 17.9 | A | 248 | 3.7 | 0 20 79 | F 73%, Cr 19% |
| 571.6 | 17.5 | A | 416 | 6.1 | 24 52 24 | F 75%, Ga 21% |
| 580.7 | 17.2 | A | 74.3 | 1.1 | 49 6 45 | F 83% |
| 590.0 | 16.9 | A | 267 | 3.9 | 9 26 65 | F 88% |
| 593.1 | 16.9 | A | 25.7 | 0.4 | 6 0 94 | F 87% |
| 638.9 | 15.7 | A | 56.1 | 0.8 | 23 65 12 | F 87% |
| 655.6 | 15.3 | A | 266 | 3.9 | 42 11 47 | F 60%, Cr 38% |
| 678.4 | 14.7 | A | 305 | 4.5 | 88 10 2 | F 62%, Cr 36% |
| 990.7 | 10.1 | A | 136 | 2.0 | 9 34 56 | O 73%, Cr 26%; stretches Cr–O |
| 1609.6 | 6.2 | A | 0.502 | 0.0 | 26 7 67 | O 100%; stretches O–O |

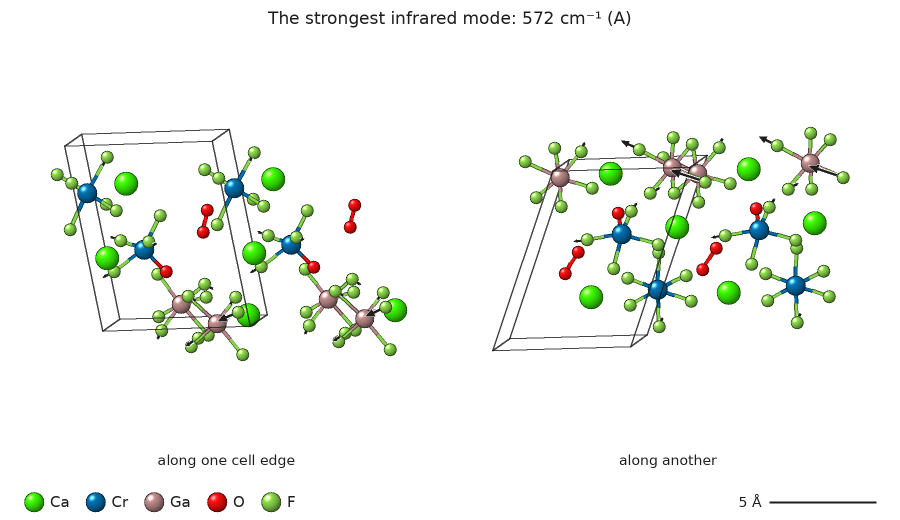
The strongest infrared mode of ordering F1-1 (P1), at 572 cm⁻¹ (A). Its kinetic energy and motion: F 75%, Ga 21%. The arrows give the atoms' displacements, much enlarged and seen along two edges of the cell. Those under 15% of the largest are left out.

## The spectrum

A line's oscillator tensor is S(αβ) = 4π(e²/4πε₀) p(α) p(β)/V, with e²/4πε₀ = 14.400 eV Å and V = 381.54 Å³, times 521.47² to put it in cm⁻². With ε∞, from the permittivity's run, in the last row:

| cm⁻¹ | S xx | yy | zz | yz | xz | xy |
| --- | --- | --- | --- | --- | --- | --- |
| 39.7 | 118 | 152 | 24 | 60 | -53 | -134 |
| 44.9 | 0 | 5 | 2 | 3 | 0 | -1 |
| 51.6 | 330 | 412 | 23 | 98 | -88 | -368 |
| 64.0 | 187 | 43 | 5 | -14 | 30 | -90 |
| 75.2 | 8 | 6 | 0 | 0 | 0 | -7 |
| 83.6 | 208 | 380 | 7 | 53 | 39 | 281 |
| 89.3 | 160 | 24 | 7 | 13 | -34 | -62 |
| 93.4 | 1363 | 2633 | 742 | 1398 | -1006 | -1895 |
| 98.7 | 416 | 953 | 125 | -345 | 228 | -630 |
| 102.4 | 77 | 190 | 416 | -281 | 179 | -121 |
| 107.5 | 124 | 5 | 161 | -28 | -142 | 25 |
| 110.3 | 532 | 926 | 249 | 480 | 364 | 702 |
| 116.8 | 17 | 577 | 176 | 318 | 55 | 100 |
| 124.7 | 681 | 114 | 1073 | -350 | -855 | 278 |
| 130.9 | 2169 | 350 | 1793 | 793 | 1972 | 872 |
| 136.6 | 903 | 513 | 589 | 550 | -729 | -681 |
| 142.7 | 1 | 243 | 37 | -95 | -7 | 17 |
| 144.6 | 17 | 715 | 574 | 640 | 100 | 112 |
| 151.9 | 1402 | 240 | 192 | -214 | -519 | 580 |
| 156.7 | 984 | 543 | 4058 | 1484 | 1998 | 731 |
| 158.1 | 175 | 747 | 823 | -784 | 380 | -362 |
| 162.3 | 0 | 85 | 317 | 164 | 3 | 2 |
| 167.3 | 2542 | 86 | 2632 | -475 | 2586 | -466 |
| 173.8 | 621 | 2 | 2629 | 66 | -1278 | -32 |
| 178.5 | 879 | 3 | 16 | 7 | -117 | -50 |
| 185.6 | 716 | 5064 | 7497 | 6162 | -2317 | -1904 |
| 188.9 | 105 | 4969 | 2331 | 3403 | 495 | 722 |
| 192.5 | 64 | 4146 | 24 | -315 | -39 | 517 |
| 198.1 | 1777 | 1068 | 287 | -553 | -714 | 1378 |
| 206.9 | 6186 | 3087 | 5810 | -4235 | -5995 | 4370 |
| 209.0 | 50 | 8022 | 29 | 479 | 38 | 636 |
| 214.7 | 2169 | 78 | 102 | 89 | 471 | 412 |
| 222.1 | 14417 | 34 | 1322 | -213 | 4365 | -704 |
| 228.6 | 2775 | 4008 | 582 | 1528 | -1271 | -3335 |
| 234.3 | 4746 | 1621 | 216 | 592 | -1014 | -2774 |
| 237.5 | 360 | 1883 | 4583 | -2938 | 1284 | -823 |
| 251.9 | 3881 | 133 | 1237 | 405 | -2191 | -718 |
| 255.6 | 171 | 135 | 800 | -329 | -370 | 152 |
| 270.6 | 19 | 11697 | 4626 | -7355 | -297 | 472 |
| 271.2 | 900 | 7319 | 5654 | 6433 | -2256 | -2566 |
| 275.8 | 1237 | 10869 | 3 | -169 | 57 | -3667 |
| 280.0 | 0 | 1504 | 3454 | -2279 | 27 | -18 |
| 288.8 | 18249 | 3262 | 5861 | 4372 | -10342 | -7715 |
| 298.9 | 5561 | 205 | 627 | 358 | 1867 | 1066 |
| 302.5 | 340 | 3893 | 567 | -1486 | -439 | 1150 |
| 307.7 | 5168 | 4613 | 5882 | -5209 | -5513 | 4883 |
| 312.6 | 888 | 4791 | 4845 | -4818 | 2074 | -2062 |
| 320.5 | 2250 | 1353 | 931 | 1122 | -1447 | -1745 |
| 326.3 | 34797 | 3 | 7989 | 153 | 16673 | 320 |
| 333.4 | 1580 | 54 | 280 | 123 | 665 | 293 |
| 336.5 | 844 | 880 | 12 | 103 | 101 | 862 |
| 346.1 | 7948 | 160 | 1312 | -459 | 3229 | -1129 |
| 348.8 | 83 | 879 | 10196 | -2994 | 921 | -270 |
| 353.9 | 4714 | 7199 | 15557 | -10583 | -8563 | 5825 |
| 360.7 | 69 | 1488 | 3742 | 2360 | -507 | -320 |
| 362.4 | 799 | 4513 | 334 | -1228 | -517 | 1900 |
| 369.3 | 6 | 472 | 6919 | -1808 | -202 | 53 |
| 377.0 | 8326 | 399 | 1573 | -792 | 3619 | -1822 |
| 381.2 | 836 | 156 | 163 | 160 | -369 | -361 |
| 383.6 | 1021 | 536 | 22870 | -3501 | 4831 | -740 |
| 387.7 | 3285 | 187 | 1771 | -575 | -2412 | 783 |
| 401.9 | 1439 | 519 | 1957 | 1008 | -1678 | -864 |
| 425.1 | 5123 | 4250 | 5510 | -4839 | 5313 | -4666 |
| 460.9 | 21545 | 1567 | 452 | -842 | 3121 | -5810 |
| 466.5 | 14363 | 4342 | 5567 | 4917 | -8942 | -7898 |
| 487.1 | 13135 | 0 | 6298 | -5 | -9095 | 7 |
| 487.5 | 8 | 41867 | 155 | 2546 | -35 | -578 |
| 493.5 | 7540 | 1581 | 7498 | -3443 | 7519 | -3452 |
| 504.6 | 19086 | 2034 | 1925 | -1979 | 6062 | -6230 |
| 519.6 | 9318 | 16602 | 6381 | -10293 | -7711 | 12438 |
| 546.3 | 34 | 24867 | 26340 | 25593 | 942 | 916 |
| 558.1 | 84 | 6651 | 26025 | -13157 | -1479 | 748 |
| 571.6 | 13381 | 28516 | 13109 | 19334 | 13244 | 19534 |
| 580.7 | 4800 | 580 | 4455 | 1607 | -4624 | -1669 |
| 590.0 | 3220 | 9261 | 22779 | -14524 | -8564 | 5460 |
| 593.1 | 212 | 8 | 3185 | 156 | -822 | -40 |
| 638.9 | 1703 | 4834 | 879 | 2061 | -1223 | -2869 |
| 655.6 | 14912 | 3793 | 16524 | 7917 | -15697 | -7521 |
| 678.4 | 35592 | 3856 | 957 | 1921 | 5836 | 11715 |
| 990.7 | 1707 | 6143 | 10195 | -7914 | 4171 | -3238 |
| 1609.6 | 17 | 4 | 45 | 14 | -28 | -9 |
| ε∞ | 2.133 | 2.055 | 2.148 | -0.033 | -0.021 | -0.016 |

Each line is a damped oscillator, which adds S/(ω₀² − ω² − iγω) to ε∞. A harmonic calculation gives no γ, so for drawing and tabulating the curves it is set to 3 cm⁻¹ plus 2% of ω₀, which is a setting and not a result. The peaks' heights rest on that, and their areas don't. With the complex index N = √ε, the reflectivity at normal incidence is |(N − 1)/(N + 1)|² and the absorption coefficient is 4πω Im N, with ω in cm⁻¹. Where a line is strong enough for its longitudinal frequency to lie well above it compared with the damping, the real part of the permittivity along its polarisation is negative over much of the range between the two, so light of that polarisation is strongly reflected there (a reststrahlen band), with a peak reflectivity that depends on the assumed damping. The permittivity has off-diagonal entries, which mix the polarisations, so these curves from its diagonal are approximate.

| cm⁻¹ | ε xx (real, imaginary) | ε yy (real, imaginary) | ε zz (real, imaginary) | Reflectivity along x, y, z (%) | Mean absorption (cm⁻¹) |
| --- | --- | --- | --- | --- | --- |
| 20 | 5.54, 0.02 | 5.33, 0.03 | 5.07, 0.01 | 16.3 15.6 14.8 | 1.15 |
| 40 | 5.61, 0.83 | 5.39, 1.07 | 5.14, 0.18 | 16.8 16.4 15.1 | 74.1 |
| 60 | 5.54, 0.30 | 5.08, 0.22 | 5.31, 0.06 | 16.3 14.9 15.6 | 31.5 |
| 80 | 6.28, 0.37 | 6.64, 0.58 | 5.82, 0.13 | 18.5 19.6 17.1 | 72.0 |
| 100 | 4.56, 1.30 | 2.85, 2.59 | 5.75, 0.99 | 14.2 14.0 17.3 | 508 |
| 120 | 6.18, 0.69 | 3.82, 0.75 | 6.57, 0.88 | 18.4 11.0 19.5 | 251 |
| 140 | 4.45, 1.03 | 5.02, 0.94 | 5.47, 1.12 | 13.5 15.1 16.7 | 404 |
| 160 | 5.18, 1.40 | 4.81, 1.23 | 4.17, 3.55 | 16.2 14.9 19.2 | 933 |
| 180 | 5.12, 1.38 | 8.77, 2.07 | 5.89, 2.76 | 16.0 25.3 20.2 | 907 |
| 200 | 7.25, 2.45 | 3.69, 3.01 | 3.60, 1.68 | 22.6 16.7 12.2 | 1352 |
| 220 | 7.63, 8.09 | 2.34, 1.46 | 3.38, 1.32 | 32.9 8.1 10.6 | 1962 |
| 240 | 1.32, 1.93 | 2.15, 1.66 | 2.70, 2.21 | 10.5 8.7 12.1 | 1884 |
| 260 | 3.38, 1.02 | 6.33, 1.74 | 4.82, 1.24 | 9.8 19.7 14.9 | 976 |
| 280 | 6.64, 2.25 | -1.92, 4.87 | 3.22, 2.98 | 21.0 41.5 16.0 | 3620 |
| 300 | 2.86, 4.09 | 2.04, 2.42 | 4.01, 1.86 | 20.4 12.7 13.8 | 2809 |
| 320 | 6.84, 5.66 | 0.13, 1.49 | 3.52, 2.42 | 27.6 16.1 14.4 | 3281 |
| 340 | -0.41, 2.93 | 1.98, 0.83 | 4.84, 2.10 | 27.4 4.6 16.5 | 2924 |
| 360 | -0.07, 1.61 | 1.14, 2.45 | 0.69, 4.27 | 19.6 14.4 25.4 | 4748 |
| 380 | 0.54, 2.57 | 1.28, 0.57 | 2.58, 5.16 | 18.0 1.8 24.7 | 4026 |
| 400 | 1.15, 0.84 | 2.06, 0.35 | -0.36, 1.31 | 3.3 3.5 25.0 | 2369 |
| 420 | 2.52, 0.94 | 2.87, 0.68 | 1.38, 0.98 | 6.7 7.3 4.1 | 1555 |
| 440 | 3.05, 0.76 | 2.86, 0.39 | 1.43, 0.41 | 8.1 6.8 1.5 | 922 |
| 460 | 4.19, 5.26 | 4.14, 1.12 | 2.62, 0.82 | 24.6 12.6 6.7 | 3174 |
| 480 | 1.86, 2.26 | 5.73, 3.25 | 2.87, 1.06 | 11.9 20.9 8.2 | 3409 |
| 500 | 1.01, 3.33 | 0.43, 2.14 | 1.84, 1.33 | 19.9 16.4 6.5 | 5258 |
| 520 | -0.51, 2.07 | 1.49, 3.04 | 2.71, 1.52 | 27.0 16.8 9.3 | 5595 |
| 540 | 0.45, 0.47 | 2.87, 2.48 | 4.57, 2.68 | 5.3 13.5 17.3 | 3614 |
| 560 | 1.65, 0.72 | 0.99, 2.64 | 0.56, 4.53 | 3.2 16.1 27.0 | 6210 |
| 580 | 0.52, 1.51 | -1.04, 2.21 | 0.46, 2.72 | 11.6 34.6 19.4 | 7601 |
| 600 | 0.69, 0.44 | -0.61, 0.75 | -1.32, 1.49 | 2.3 40.1 44.1 | 6108 |
| 620 | 1.43, 0.28 | 0.39, 0.31 | 0.15, 0.42 | 1.1 5.9 13.9 | 1893 |
| 640 | 2.10, 0.67 | 0.67, 0.67 | 1.01, 0.57 | 4.4 4.0 1.8 | 2352 |
| 660 | 1.60, 1.69 | 0.61, 0.47 | 0.05, 1.32 | 8.5 3.2 16.8 | 4643 |
| 680 | 0.14, 3.22 | 0.71, 0.43 | 0.43, 0.30 | 23.9 2.1 4.9 | 4866 |
| 700 | -0.03, 0.48 | 0.87, 0.10 | 0.78, 0.11 | 21.9 0.2 0.5 | 1822 |
| 720 | 0.58, 0.17 | 1.06, 0.05 | 1.00, 0.06 | 2.0 0.0 0.0 | 502 |
| 740 | 0.88, 0.09 | 1.18, 0.04 | 1.15, 0.05 | 0.2 0.2 0.1 | 265 |
| 760 | 1.07, 0.06 | 1.28, 0.03 | 1.26, 0.04 | 0.0 0.4 0.3 | 178 |
| 780 | 1.20, 0.04 | 1.35, 0.02 | 1.36, 0.03 | 0.2 0.6 0.6 | 134 |
| 800 | 1.30, 0.03 | 1.42, 0.02 | 1.43, 0.02 | 0.4 0.8 0.8 | 107 |
| 820 | 1.37, 0.03 | 1.47, 0.02 | 1.50, 0.02 | 0.6 0.9 1.0 | 89.6 |
| 840 | 1.44, 0.02 | 1.52, 0.02 | 1.55, 0.02 | 0.8 1.1 1.2 | 77.9 |
| 860 | 1.50, 0.02 | 1.56, 0.01 | 1.60, 0.02 | 1.0 1.2 1.4 | 70.2 |
| 880 | 1.54, 0.02 | 1.60, 0.01 | 1.65, 0.02 | 1.2 1.4 1.5 | 66.0 |
| 900 | 1.59, 0.01 | 1.64, 0.01 | 1.69, 0.02 | 1.3 1.5 1.7 | 65.9 |
| 920 | 1.62, 0.01 | 1.67, 0.02 | 1.74, 0.02 | 1.5 1.6 1.9 | 72.5 |
| 940 | 1.66, 0.01 | 1.71, 0.02 | 1.79, 0.03 | 1.6 1.8 2.1 | 95.6 |
| 960 | 1.70, 0.02 | 1.77, 0.04 | 1.87, 0.06 | 1.7 2.0 2.4 | 179 |
| 980 | 1.74, 0.05 | 1.83, 0.15 | 1.97, 0.25 | 1.9 2.3 3.0 | 664 |
| 1000 | 1.69, 0.05 | 1.58, 0.17 | 1.55, 0.28 | 1.7 1.4 1.5 | 828 |
| 1020 | 1.72, 0.02 | 1.64, 0.04 | 1.64, 0.07 | 1.8 1.5 1.5 | 203 |
| 1040 | 1.75, 0.01 | 1.69, 0.02 | 1.71, 0.03 | 1.9 1.7 1.8 | 93.7 |
| 1060 | 1.77, 0.01 | 1.72, 0.01 | 1.75, 0.02 | 2.0 1.8 1.9 | 59.6 |
| 1080 | 1.79, 0.01 | 1.74, 0.01 | 1.78, 0.01 | 2.1 1.9 2.1 | 44.4 |
| 1100 | 1.80, 0.01 | 1.76, 0.01 | 1.80, 0.01 | 2.1 2.0 2.1 | 36.0 |
| 1120 | 1.82, 0.00 | 1.78, 0.01 | 1.82, 0.01 | 2.2 2.0 2.2 | 30.6 |
| 1140 | 1.83, 0.00 | 1.79, 0.00 | 1.84, 0.01 | 2.3 2.1 2.3 | 26.9 |
| 1160 | 1.85, 0.00 | 1.80, 0.00 | 1.86, 0.01 | 2.3 2.1 2.4 | 24.1 |
| 1180 | 1.86, 0.00 | 1.82, 0.00 | 1.87, 0.00 | 2.4 2.2 2.4 | 22.0 |
| 1200 | 1.87, 0.00 | 1.83, 0.00 | 1.88, 0.00 | 2.4 2.2 2.5 | 20.2 |
| 1220 | 1.88, 0.00 | 1.84, 0.00 | 1.89, 0.00 | 2.5 2.3 2.5 | 18.8 |
| 1240 | 1.89, 0.00 | 1.84, 0.00 | 1.91, 0.00 | 2.5 2.3 2.6 | 17.5 |
| 1260 | 1.90, 0.00 | 1.85, 0.00 | 1.91, 0.00 | 2.5 2.3 2.6 | 16.4 |
| 1280 | 1.91, 0.00 | 1.86, 0.00 | 1.92, 0.00 | 2.6 2.4 2.6 | 15.5 |
| 1300 | 1.92, 0.00 | 1.87, 0.00 | 1.93, 0.00 | 2.6 2.4 2.7 | 14.6 |
| 1320 | 1.92, 0.00 | 1.87, 0.00 | 1.94, 0.00 | 2.6 2.4 2.7 | 13.9 |
| 1340 | 1.93, 0.00 | 1.88, 0.00 | 1.95, 0.00 | 2.7 2.5 2.7 | 13.2 |
| 1360 | 1.94, 0.00 | 1.89, 0.00 | 1.95, 0.00 | 2.7 2.5 2.8 | 12.5 |
| 1380 | 1.94, 0.00 | 1.89, 0.00 | 1.96, 0.00 | 2.7 2.5 2.8 | 12.0 |
| 1400 | 1.95, 0.00 | 1.90, 0.00 | 1.97, 0.00 | 2.7 2.5 2.8 | 11.4 |
| 1420 | 1.96, 0.00 | 1.90, 0.00 | 1.97, 0.00 | 2.8 2.5 2.8 | 11.0 |
| 1440 | 1.96, 0.00 | 1.91, 0.00 | 1.98, 0.00 | 2.8 2.6 2.9 | 10.5 |
| 1460 | 1.97, 0.00 | 1.91, 0.00 | 1.98, 0.00 | 2.8 2.6 2.9 | 10.1 |
| 1480 | 1.97, 0.00 | 1.92, 0.00 | 1.99, 0.00 | 2.8 2.6 2.9 | 9.73 |
| 1500 | 1.98, 0.00 | 1.92, 0.00 | 1.99, 0.00 | 2.8 2.6 2.9 | 9.38 |
| 1520 | 1.98, 0.00 | 1.92, 0.00 | 2.00, 0.00 | 2.9 2.6 2.9 | 9.07 |
| 1540 | 1.99, 0.00 | 1.93, 0.00 | 2.00, 0.00 | 2.9 2.6 3.0 | 8.81 |
| 1560 | 1.99, 0.00 | 1.93, 0.00 | 2.01, 0.00 | 2.9 2.7 3.0 | 8.65 |
| 1580 | 1.99, 0.00 | 1.94, 0.00 | 2.01, 0.00 | 2.9 2.7 3.0 | 8.78 |
| 1600 | 2.00, 0.00 | 1.94, 0.00 | 2.02, 0.00 | 2.9 2.7 3.0 | 9.94 |
| 1620 | 2.00, 0.00 | 1.94, 0.00 | 2.02, 0.00 | 2.9 2.7 3.0 | 9.62 |
| 1640 | 2.00, 0.00 | 1.94, 0.00 | 2.02, 0.00 | 3.0 2.7 3.0 | 8.01 |
| 1660 | 2.01, 0.00 | 1.95, 0.00 | 2.03, 0.00 | 3.0 2.7 3.0 | 7.38 |
| 1680 | 2.01, 0.00 | 1.95, 0.00 | 2.03, 0.00 | 3.0 2.7 3.1 | 7.03 |
| 1700 | 2.01, 0.00 | 1.95, 0.00 | 2.03, 0.00 | 3.0 2.7 3.1 | 6.76 |
| 1720 | 2.02, 0.00 | 1.96, 0.00 | 2.03, 0.00 | 3.0 2.8 3.1 | 6.53 |
| 1740 | 2.02, 0.00 | 1.96, 0.00 | 2.04, 0.00 | 3.0 2.8 3.1 | 6.32 |
| 1760 | 2.02, 0.00 | 1.96, 0.00 | 2.04, 0.00 | 3.0 2.8 3.1 | 6.13 |
| 1780 | 2.03, 0.00 | 1.96, 0.00 | 2.04, 0.00 | 3.0 2.8 3.1 | 5.95 |
| 1800 | 2.03, 0.00 | 1.96, 0.00 | 2.05, 0.00 | 3.1 2.8 3.1 | 5.78 |
| 1820 | 2.03, 0.00 | 1.97, 0.00 | 2.05, 0.00 | 3.1 2.8 3.1 | 5.62 |
| 1840 | 2.03, 0.00 | 1.97, 0.00 | 2.05, 0.00 | 3.1 2.8 3.2 | 5.47 |
| 1860 | 2.03, 0.00 | 1.97, 0.00 | 2.05, 0.00 | 3.1 2.8 3.2 | 5.33 |

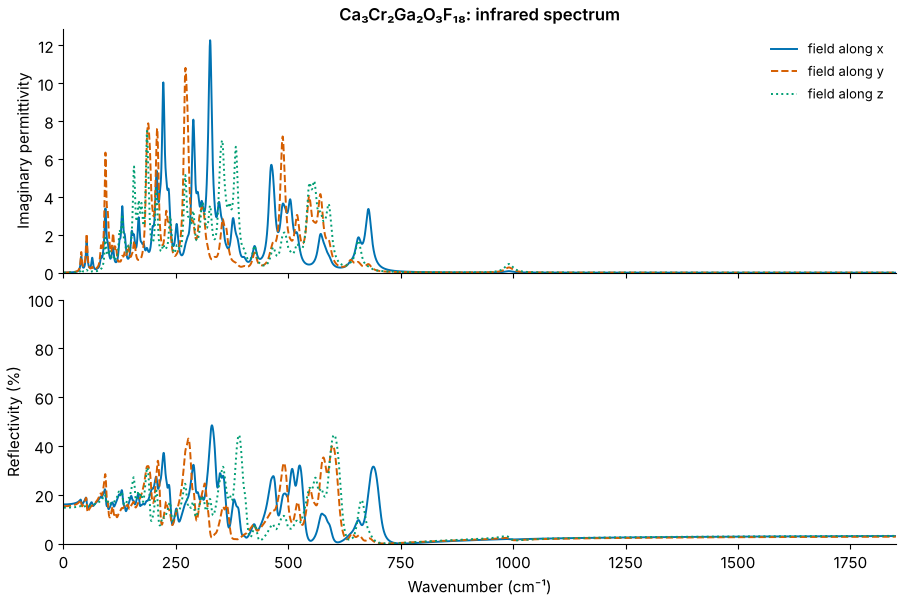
The imaginary permittivity (top) and the reflectivity at normal incidence (bottom) of ordering F1-1 (P1), for light polarised along each Cartesian axis. Each line has an assumed width of 3 cm⁻¹ plus 2% of its frequency.

Without damping, the widest bands of negative permittivity are 679–703 cm⁻¹ along x; 590–612 cm⁻¹ along y; 593–618 cm⁻¹ along z.

## Error bars

The whole strength is 6775 ± 1 km/mol per formula unit. None of the tests changes it in these digits.

The error bars are numerical, and rounded up. They leave out the functional's own error, which is usually the larger, and all effects of temperature.

## Limits

Widths are assumed. Overtones, combinations, free carriers and the shifts that a powder's grains cause are left out.
